# The vibrations of Tl4Bi3Sb13

Tl4Bi3Sb13 is treated as an alloy, with no charges. These are the harmonic vibrations of its low states, in a learned interatomic potential.

## S1, at 0.0 meV/atom

Harmonic phonons, in a supercell of 120 atoms: the mean frequency is 2.52 THz and the highest 5.00 THz.
At the few wave vectors tested for instability, no mode lies below 0.3i THz.
On the mesh, 0.1% of the modes came out below 0.3i THz. Imaginary modes count as real in what follows.
The zero-point energy is 15.7 meV/atom. The vibrational free energy is -82.1 meV/atom at 300 K and -503.6 at 900 K, with entropies of 6.23 and 9.50 k per atom.

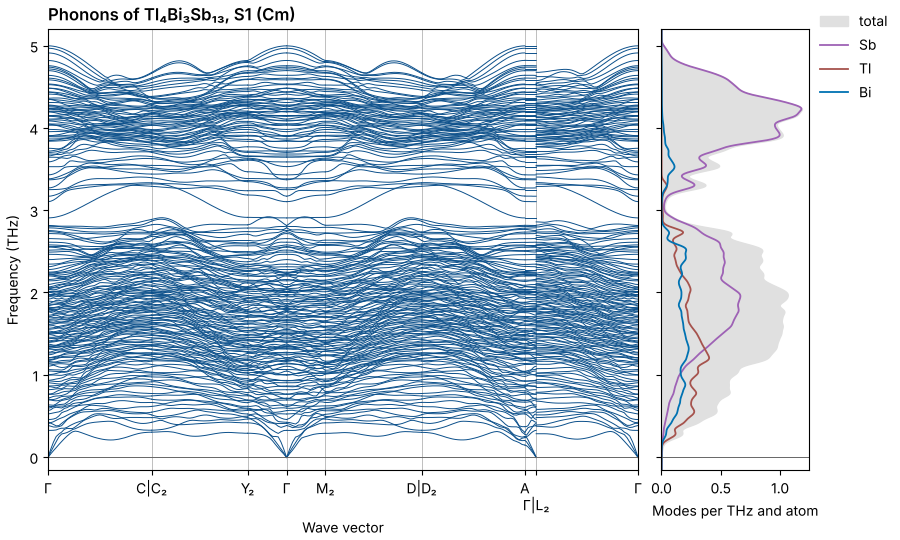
The phonon dispersion of S1, the lowest state, and its density of states by element, from finite displacements in a supercell of 960 atoms in the learned potential, with no splitting of longitudinal and transverse optical modes at Γ. No branch is imaginary. The top tenth of the frequency range, which ends near 5.0 THz, is 99% Sb by kinetic energy, and the lowest 15% of the modes are 52% Tl, 29% Bi and 19% Sb.

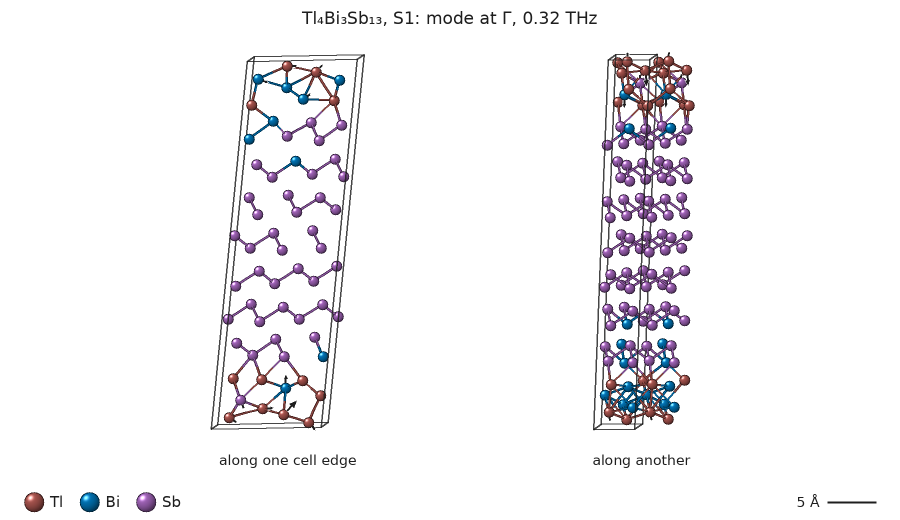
The lowest optical mode at Γ, in S1: 0.32 THz (11 cm⁻¹). By kinetic energy it is 61% Tl, 23% Bi and 16% Sb. The arrows give the atoms' displacements, much enlarged and seen along two edges of the cell. Those under 15% of the largest are left out.

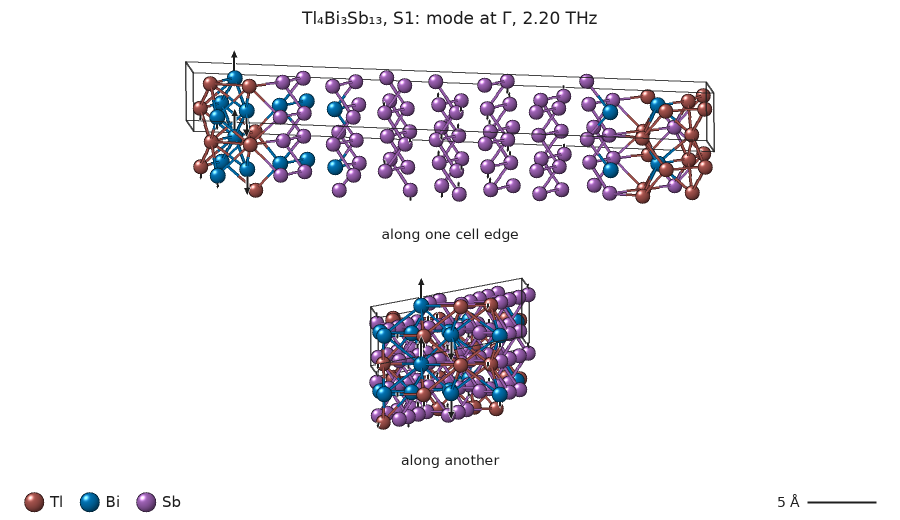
The mode at Γ in which Bi carries most of the motion, in S1: 2.20 THz (73 cm⁻¹). By kinetic energy it is 73% Bi and 21% Sb. The arrows give the atoms' displacements, much enlarged and seen along two edges of the cell. Those under 15% of the largest are left out.

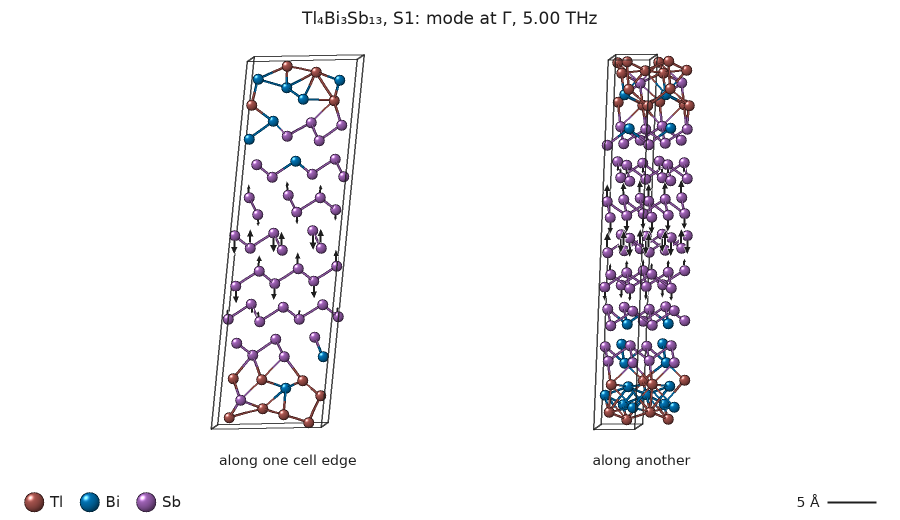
The highest mode at Γ, in S1: 5.00 THz (167 cm⁻¹). By kinetic energy it is 100% Sb. The arrows give the atoms' displacements, much enlarged and seen along two edges of the cell. Those under 15% of the largest are left out.

## S6, at +2.9 meV/atom

Harmonic phonons, in a supercell of 40 atoms: the mean frequency is 2.42 THz and the highest 4.74 THz.
This small supercell only interpolates most wave vectors, so imaginary modes in it are weak evidence of instability. They came out at q = (0, 0.5, 0), 0.64i THz (its cell is too large to follow); q = (0, 0.5, 0.5), 0.64i THz (its cell is too large to follow); q = (0.5, 0.5, 0.5), 0.56i THz (its cell is too large to follow); q = (0.5, 0.5, 0), 0.53i THz (its cell is too large to follow).
On the mesh, 0.7% of the modes came out below 0.3i THz. Imaginary modes count as real in what follows.
The zero-point energy is 15.1 meV/atom. The vibrational free energy is -85.9 meV/atom at 300 K and -514.8 at 900 K, with entropies of 6.37 and 9.64 k per atom.

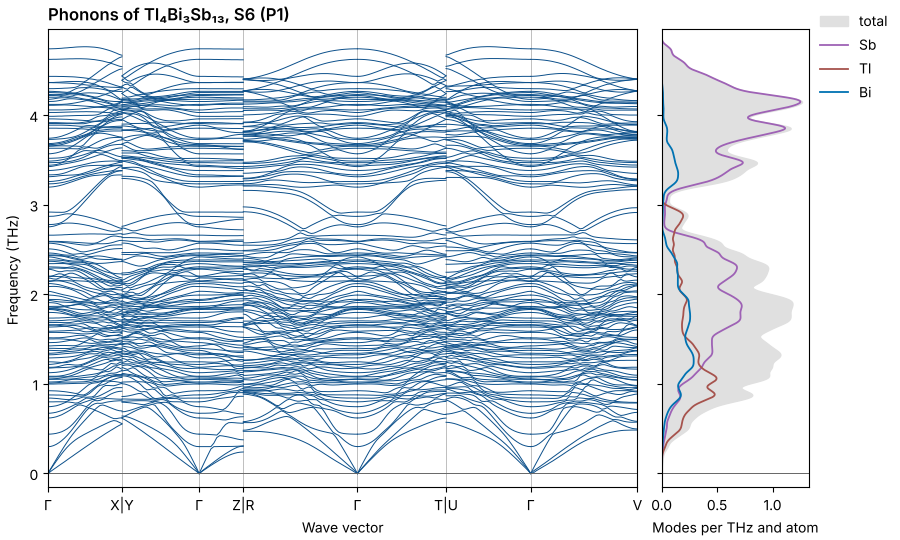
The phonon dispersion of S6, at +2.9 meV/atom, and its density of states by element, from finite displacements in a supercell of 320 atoms in the learned potential, with no splitting of longitudinal and transverse optical modes at Γ. No branch is imaginary. The search's smaller supercell had given 0.64i THz at q = (0, 0.5, 0), which this one doesn't bear out. The top tenth of the frequency range, which ends near 4.8 THz, is 100% Sb by kinetic energy, and the lowest 15% of the modes are 56% Tl, 25% Sb and 19% Bi.
